# The orderings of BaTi12Zn4 on framework F1

BaTi12Zn4 is treated as an alloy, with no charges. This lists ways in which its elements can be arranged on one framework, each relaxed, atoms and cell together. These energies come from a learned interatomic potential, not from DFT, and are for static structures at zero pressure.

Framework F1 was taken from state S4. In its cell of 34 atoms, Ti and Zn share sites, which gives 10518300 arrangements. With the shared sites taken as alike it has space group I4/mmm, and 16 symmetry operations map the cell on itself. 2971 distinct ones were relaxed. A lattice cluster expansion proposed most of them, by importance sampling, but every energy is the potential's own.

The mean cell, in Å and degrees: a 4.038, b 4.043, c 39.158, α 93.0, β 92.9, γ 90.0
Its other atoms, in fractional coordinates:
Ba 0.223 0.224 0.453
Ba 0.768 0.768 0.540
The shared sites:
1 0.891 0.891 0.788
2 0.969 0.469 0.944
3 0.995 0.995 0.995
4 0.072 0.572 0.151
5 0.098 0.098 0.203
6 0.177 0.677 0.360
7 0.840 0.840 0.684
8 0.865 0.365 0.736
9 0.917 0.417 0.840
10 0.943 0.943 0.892
11 0.021 0.520 0.047
12 0.124 0.625 0.255
13 0.046 0.046 0.099
14 0.150 0.151 0.308
15 0.814 0.314 0.633
16 0.391 0.391 0.788
17 0.469 0.969 0.944
18 0.495 0.495 0.995
19 0.572 0.072 0.151
20 0.598 0.598 0.203
21 0.677 0.177 0.360
22 0.701 0.701 0.408
23 0.339 0.339 0.683
24 0.365 0.865 0.736
25 0.417 0.917 0.840
26 0.443 0.443 0.892
27 0.521 0.021 0.047
28 0.625 0.125 0.256
29 0.546 0.546 0.099
30 0.651 0.651 0.309
31 0.290 0.290 0.585
32 0.314 0.814 0.632

Each line gives the elements on the shared sites in that order, the space group before relaxing if it isn't P1, the number of arrangements that symmetry makes the same as this one, the relaxed volume in Å³/atom, and the energy in meV per atom above the lowest state of BaTi12Zn4 that the search found. These are the 100 lowest of the 2971, in no order.

Ti Ti Ti Ti Ti Zn Ti Zn Ti Zn Ti Ti Ti Ti Ti Ti Ti Ti Ti Ti Zn Zn Ti Zn Ti Zn Ti Ti Ti Ti Zn Ti, I4mm, ×2, 19.09, +7.4
Ti Ti Ti Ti Ti Ti Ti Zn Ti Ti Ti Zn Zn Ti Ti Ti Ti Ti Ti Ti Ti Zn Ti Ti Ti Zn Ti Zn Zn Ti Zn Ti, Imm2, ×4, 18.96, +4.5
Ti Ti Zn Ti Zn Ti Ti Zn Zn Ti Ti Ti Ti Ti Ti Ti Ti Zn Ti Zn Ti Zn Ti Ti Ti Ti Ti Ti Ti Ti Zn Ti, Imm2, ×4, 19.00, +5.5
Ti Ti Ti Ti Zn Ti Ti Zn Ti Ti Ti Ti Ti Ti Ti Ti Ti Zn Ti Zn Ti Zn Ti Zn Ti Zn Ti Ti Ti Ti Zn Ti, I4mm, ×2, 18.97, +5.2
Ti Ti Ti Zn Ti Ti Ti Zn Ti Zn Ti Ti Ti Ti Ti Ti Ti Ti Zn Ti Ti Zn Ti Zn Ti Zn Ti Ti Ti Ti Zn Ti, I4mm, ×2, 19.13, +1.5
Ti Ti Ti Zn Ti Ti Ti Zn Ti Zn Ti Zn Ti Ti Ti Ti Ti Ti Ti Ti Ti Zn Ti Zn Ti Zn Ti Ti Ti Ti Zn Ti, Imm2, ×4, 18.96, +5.4
Zn Zn Ti Ti Ti Ti Ti Ti Ti Ti Ti Zn Ti Ti Ti Zn Zn Ti Ti Ti Ti Zn Ti Ti Ti Ti Ti Zn Ti Ti Zn Ti, I4mm, ×2, 19.12, +1.1
Ti Ti Ti Ti Ti Ti Ti Zn Ti Ti Ti Zn Ti Ti Ti Ti Zn Ti Ti Ti Ti Zn Ti Zn Ti Ti Zn Zn Ti Ti Zn Ti, Immm, ×2, 18.95, +4.5
Ti Zn Ti Ti Zn Ti Ti Zn Ti Ti Ti Ti Zn Ti Ti Ti Zn Ti Ti Ti Ti Zn Ti Zn Ti Ti Ti Ti Ti Ti Zn Ti, I4mm, ×2, 18.99, +5.0
Ti Ti Zn Ti Ti Ti Ti Ti Zn Ti Ti Ti Ti Ti Ti Ti Ti Zn Zn Ti Ti Zn Ti Ti Zn Ti Ti Zn Ti Ti Zn Ti, Imm2, ×4, 19.02, +5.8
Ti Ti Ti Ti Ti Ti Ti Zn Ti Zn Zn Zn Ti Ti Ti Ti Ti Ti Ti Ti Ti Zn Ti Zn Ti Ti Zn Ti Ti Ti Zn Ti, Imm2, ×4, 19.01, +4.3
Ti Ti Zn Ti Ti Ti Ti Ti Zn Ti Ti Zn Ti Ti Ti Ti Ti Zn Ti Ti Ti Zn Ti Ti Zn Ti Ti Zn Ti Ti Zn Ti, I4mm, ×2, 19.11, +1.5
Ti Ti Ti Ti Ti Ti Ti Zn Ti Zn Ti Zn Zn Ti Ti Ti Ti Ti Ti Ti Ti Zn Ti Zn Ti Ti Ti Ti Zn Ti Zn Ti, Imm2, ×4, 19.01, +4.2
Ti Ti Ti Zn Ti Ti Ti Zn Ti Zn Ti Ti Ti Ti Ti Ti Ti Zn Zn Ti Ti Zn Ti Zn Ti Ti Ti Ti Ti Ti Zn Ti, I4mm, ×2, 18.98, +8.0
Zn Zn Ti Ti Ti Ti Ti Ti Ti Ti Ti Zn Ti Ti Ti Zn Ti Ti Ti Ti Ti Zn Ti Ti Ti Ti Ti Zn Zn Ti Zn Ti, Imm2, ×4, 18.96, +4.7
Ti Ti Ti Ti Ti Ti Ti Zn Ti Ti Ti Zn Ti Ti Ti Ti Ti Ti Ti Ti Ti Zn Ti Zn Zn Ti Ti Zn Zn Ti Zn Ti, Imm2, ×4, 18.99, +8.7
Ti Ti Zn Zn Ti Ti Ti Zn Zn Ti Ti Zn Ti Ti Ti Ti Ti Zn Ti Ti Ti Zn Ti Ti Ti Ti Ti Ti Ti Ti Zn Ti, Immm, ×2, 18.92, +7.4
Ti Ti Ti Ti Ti Ti Ti Ti Ti Ti Ti Zn Zn Ti Ti Zn Ti Ti Ti Ti Ti Zn Ti Ti Ti Zn Ti Zn Zn Ti Zn Ti, I4mm, ×2, 18.93, +5.3
Ti Ti Zn Ti Ti Ti Ti Ti Zn Ti Ti Ti Ti Ti Zn Ti Ti Zn Ti Ti Ti Zn Ti Ti Zn Ti Ti Ti Ti Ti Zn Zn, I4mm, ×2, 19.07, +8.5
Ti Ti Ti Zn Ti Ti Ti Zn Ti Ti Ti Ti Ti Ti Ti Ti Ti Zn Zn Ti Ti Zn Ti Zn Ti Zn Ti Ti Ti Ti Zn Ti, I4mm, ×2, 18.99, +5.3
Ti Ti Ti Ti Zn Ti Ti Zn Ti Zn Ti Ti Ti Ti Ti Ti Ti Ti Ti Zn Ti Zn Ti Zn Ti Zn Ti Ti Ti Ti Zn Ti, I4mm, ×2, 19.12, +1.2
Ti Ti Ti Ti Zn Ti Ti Zn Ti Zn Zn Ti Ti Ti Ti Ti Ti Ti Ti Zn Ti Zn Ti Ti Ti Zn Ti Ti Ti Ti Zn Ti, Imm2, ×4, 19.02, +4.9
Ti Zn Ti Ti Ti Ti Ti Ti Ti Ti Ti Ti Zn Ti Ti Ti Zn Ti Ti Ti Ti Zn Ti Zn Ti Ti Ti Zn Zn Ti Zn Ti, Imm2, ×4, 19.02, +4.8
Ti Zn Ti Zn Ti Ti Ti Zn Ti Ti Zn Zn Ti Ti Ti Ti Ti Ti Ti Ti Ti Zn Ti Zn Ti Ti Ti Ti Ti Ti Zn Ti, Imm2, ×4, 18.84, +8.9
Ti Zn Ti Ti Ti Ti Ti Zn Ti Ti Ti Ti Zn Ti Ti Ti Zn Ti Ti Ti Ti Zn Ti Zn Ti Ti Ti Zn Ti Ti Zn Ti, Imm2, ×4, 19.00, +4.3
Ti Ti Zn Ti Ti Ti Ti Zn Ti Zn Ti Ti Zn Ti Ti Ti Ti Ti Ti Ti Ti Zn Ti Zn Ti Ti Ti Zn Ti Ti Zn Ti, Imm2, ×4, 18.87, +7.8
Ti Ti Ti Ti Zn Ti Ti Ti Zn Ti Zn Ti Ti Ti Ti Ti Ti Ti Ti Zn Ti Zn Ti Ti Zn Ti Zn Ti Ti Ti Zn Ti, I4mm, ×2, 19.11, +2.6
Zn Zn Ti Ti Ti Ti Ti Ti Ti Ti Ti Ti Ti Ti Zn Zn Zn Ti Ti Ti Ti Zn Ti Ti Ti Ti Ti Ti Ti Ti Zn Zn, I4mm, ×2, 19.11, +8.3
Ti Ti Ti Ti Ti Ti Ti Ti Ti Zn Ti Ti Ti Ti Ti Ti Ti Ti Zn Ti Ti Zn Ti Zn Ti Zn Zn Zn Ti Ti Zn Ti, Imm2, ×4, 18.92, +8.1
Ti Ti Ti Ti Ti Ti Ti Ti Ti Zn Ti Zn Zn Ti Ti Ti Ti Ti Ti Ti Ti Zn Ti Ti Ti Zn Ti Zn Zn Ti Zn Ti, I4mm, ×2, 19.11, +1.1
Ti Ti Ti Ti Ti Ti Ti Zn Ti Zn Ti Ti Ti Ti Ti Ti Ti Ti Zn Ti Ti Zn Ti Zn Ti Ti Zn Zn Ti Ti Zn Ti, Imm2, ×4, 18.88, +7.8
Ti Ti Ti Ti Ti Ti Ti Ti Ti Zn Zn Zn Ti Ti Ti Ti Ti Ti Ti Ti Ti Zn Ti Ti Ti Zn Zn Zn Ti Ti Zn Ti, I4mm, ×2, 19.11, +1.0
Ti Ti Ti Ti Zn Ti Ti Zn Ti Zn Zn Ti Ti Ti Ti Ti Ti Ti Ti Ti Ti Zn Ti Ti Ti Zn Zn Ti Ti Ti Zn Ti, Imm2, ×4, 19.02, +5.0
Ti Ti Ti Ti Ti Ti Ti Zn Ti Zn Zn Ti Ti Ti Ti Ti Ti Ti Ti Zn Ti Zn Ti Zn Ti Zn Ti Ti Ti Ti Zn Ti, Imm2, ×4, 19.02, +4.6
Ti Zn Ti Ti Ti Ti Ti Ti Ti Ti Ti Zn Ti Ti Ti Zn Zn Ti Ti Ti Ti Zn Ti Ti Ti Ti Ti Zn Zn Ti Zn Ti, I4mm, ×2, 19.02, +4.4
Ti Ti Ti Ti Ti Ti Ti Ti Ti Zn Ti Zn Ti Ti Ti Ti Ti Ti Ti Ti Ti Zn Ti Zn Ti Zn Ti Zn Zn Ti Zn Ti, Imm2, ×4, 19.01, +4.3
Ti Zn Ti Ti Ti Ti Ti Zn Zn Ti Ti Zn Ti Ti Ti Ti Ti Ti Ti Ti Ti Zn Ti Ti Ti Ti Ti Zn Zn Ti Zn Ti, Imm2, ×4, 18.88, +7.8
Ti Ti Ti Ti Ti Ti Ti Ti Zn Ti Zn Zn Ti Ti Ti Ti Ti Ti Ti Ti Ti Zn Ti Ti Zn Ti Zn Zn Ti Ti Zn Ti, I4mm, ×2, 19.09, +2.0
Ti Zn Ti Ti Ti Ti Ti Zn Ti Ti Ti Zn Ti Ti Ti Ti Zn Ti Ti Ti Ti Zn Ti Zn Ti Ti Ti Ti Zn Ti Zn Ti, Imm2, ×4, 18.97, +4.4
Ti Ti Zn Zn Ti Ti Ti Ti Zn Ti Ti Ti Ti Ti Ti Ti Ti Zn Zn Ti Ti Zn Ti Ti Zn Ti Ti Ti Ti Ti Zn Ti, I4/mmm, ×1, 19.14, +2.2
Ti Ti Ti Ti Ti Ti Ti Zn Ti Zn Zn Ti Ti Ti Ti Ti Ti Ti Ti Zn Ti Zn Ti Zn Ti Ti Zn Ti Ti Ti Zn Ti, I4mm, ×2, 19.02, +4.4
Ti Ti Zn Ti Ti Ti Ti Zn Zn Ti Ti Zn Ti Ti Ti Ti Ti Zn Ti Ti Ti Zn Ti Zn Ti Ti Ti Ti Ti Ti Zn Ti, Imm2, ×4, 18.95, +8.9
Zn Ti Ti Ti Ti Ti Ti Ti Ti Ti Ti Zn Zn Ti Ti Ti Zn Ti Ti Ti Ti Zn Ti Ti Ti Ti Ti Zn Zn Ti Zn Ti, Imm2, ×4, 19.01, +4.6
Ti Ti Ti Ti Zn Ti Ti Zn Zn Ti Ti Ti Ti Ti Ti Ti Ti Ti Ti Zn Ti Zn Ti Zn Ti Ti Zn Ti Ti Ti Zn Ti, Imm2, ×4, 18.93, +8.9
Ti Ti Ti Ti Zn Ti Ti Ti Ti Zn Zn Ti Ti Ti Ti Zn Ti Ti Ti Zn Ti Zn Ti Ti Ti Ti Zn Ti Ti Ti Zn Ti, I4mm, ×2, 19.00, +8.2
Ti Ti Ti Ti Ti Ti Ti Ti Ti Ti Ti Zn Zn Ti Ti Ti Zn Ti Ti Ti Ti Zn Ti Ti Zn Ti Ti Zn Zn Ti Zn Ti, Imm2, ×4, 19.02, +5.5
Ti Zn Ti Ti Ti Ti Ti Zn Ti Ti Ti Zn Ti Ti Ti Ti Zn Ti Ti Ti Ti Zn Ti Ti Ti Ti Ti Zn Zn Ti Zn Ti, Imm2, ×4, 19.02, +4.3
Zn Ti Ti Ti Ti Ti Ti Ti Ti Ti Ti Zn Zn Ti Ti Zn Zn Ti Ti Ti Ti Zn Ti Ti Ti Ti Ti Zn Ti Ti Zn Ti, Imm2, ×4, 18.96, +4.7
Ti Ti Ti Ti Ti Ti Ti Zn Ti Ti Ti Zn Ti Ti Ti Ti Ti Zn Ti Ti Ti Zn Ti Zn Ti Ti Ti Zn Zn Ti Zn Ti, I4mm, ×2, 18.98, +4.7
Zn Ti Ti Ti Ti Ti Ti Ti Ti Zn Ti Zn Zn Ti Ti Ti Ti Ti Ti Ti Ti Zn Ti Ti Ti Ti Ti Zn Zn Ti Zn Ti, I4mm, ×2, 19.00, +5.3
Ti Ti Ti Ti Ti Ti Ti Zn Ti Ti Ti Zn Zn Ti Ti Ti Ti Ti Ti Ti Ti Zn Ti Ti Zn Ti Ti Zn Zn Ti Zn Ti, Imm2, ×4, 18.95, +7.9
Zn Zn Ti Ti Ti Ti Ti Ti Ti Ti Ti Ti Zn Ti Ti Zn Zn Ti Ti Ti Ti Zn Ti Ti Ti Ti Ti Ti Zn Ti Zn Ti, I4mm, ×2, 19.12, +1.7
Ti Ti Ti Ti Ti Ti Ti Zn Ti Ti Ti Ti Ti Ti Ti Ti Ti Zn Zn Ti Ti Zn Ti Zn Ti Zn Ti Zn Ti Ti Zn Ti, Imm2, ×4, 18.88, +7.1
Zn Ti Zn Zn Ti Ti Ti Ti Ti Ti Ti Ti Ti Ti Ti Zn Ti Zn Zn Ti Ti Zn Ti Ti Ti Ti Ti Ti Ti Ti Zn Ti, I4mm, ×2, 19.11, +2.7
Ti Ti Ti Ti Ti Ti Ti Zn Ti Ti Ti Zn Ti Ti Ti Ti Ti Ti Ti Ti Ti Zn Ti Zn Ti Zn Ti Zn Zn Ti Zn Ti, I4/mmm, ×1, 19.00, +4.2
Ti Ti Ti Ti Zn Ti Ti Zn Ti Ti Zn Ti Ti Ti Ti Ti Ti Ti Ti Zn Ti Zn Ti Ti Ti Zn Zn Ti Ti Ti Zn Ti, Imm2, ×4, 19.03, +5.1
Ti Ti Ti Ti Ti Ti Ti Zn Ti Ti Ti Zn Ti Ti Ti Ti Zn Ti Ti Ti Ti Zn Ti Zn Ti Ti Ti Zn Zn Ti Zn Ti, Imm2, ×4, 18.99, +3.9
Ti Ti Ti Ti Ti Ti Ti Zn Ti Ti Ti Ti Zn Ti Ti Ti Zn Ti Ti Ti Ti Zn Ti Zn Ti Ti Ti Zn Zn Ti Zn Ti, Imm2, ×4, 18.94, +4.4
Ti Ti Ti Ti Ti Ti Ti Zn Ti Zn Ti Zn Ti Ti Ti Ti Ti Ti Ti Ti Ti Zn Ti Ti Ti Zn Zn Zn Ti Ti Zn Ti, Imm2, ×4, 19.00, +4.2
Ti Ti Ti Ti Ti Ti Ti Ti Ti Zn Ti Zn Zn Ti Ti Ti Ti Ti Ti Ti Ti Zn Ti Zn Ti Ti Ti Zn Zn Ti Zn Ti, Imm2, ×4, 18.96, +4.5
Ti Ti Ti Ti Zn Ti Ti Zn Ti Zn Zn Ti Ti Ti Ti Ti Ti Ti Ti Ti Ti Zn Ti Zn Ti Ti Zn Ti Ti Ti Zn Ti, I4mm, ×2, 19.02, +4.4
Ti Ti Ti Ti Ti Ti Ti Zn Zn Ti Ti Zn Zn Ti Ti Ti Ti Ti Ti Ti Ti Zn Ti Zn Ti Ti Ti Zn Ti Ti Zn Ti, Imm2, ×4, 18.99, +8.7
Ti Ti Ti Ti Ti Ti Ti Zn Ti Zn Ti Zn Zn Ti Ti Ti Ti Ti Ti Ti Ti Zn Ti Zn Ti Ti Ti Zn Ti Ti Zn Ti, I4/mmm, ×1, 19.00, +4.2
Ti Zn Ti Ti Ti Ti Ti Zn Ti Ti Ti Ti Zn Ti Ti Ti Zn Ti Ti Ti Ti Zn Ti Ti Ti Ti Ti Zn Zn Ti Zn Ti, Imm2, ×4, 19.02, +4.8
Ti Ti Ti Ti Zn Ti Ti Ti Ti Ti Zn Ti Ti Ti Ti Ti Ti Ti Ti Zn Ti Zn Ti Zn Zn Ti Zn Ti Ti Ti Zn Ti, Imm2, ×4, 19.00, +5.6
Ti Ti Zn Ti Ti Ti Ti Zn Zn Ti Ti Zn Zn Ti Ti Ti Ti Ti Ti Ti Ti Zn Ti Ti Ti Ti Ti Zn Ti Ti Zn Ti, Imm2, ×4, 18.87, +7.1
Ti Zn Ti Ti Ti Ti Ti Ti Ti Ti Ti Zn Zn Ti Ti Ti Zn Ti Ti Ti Ti Zn Ti Ti Ti Ti Ti Zn Zn Ti Zn Ti, I4mm, ×2, 19.14, +0.7
Ti Ti Ti Ti Ti Ti Ti Zn Zn Ti Zn Ti Ti Ti Ti Ti Ti Ti Ti Ti Ti Zn Ti Zn Ti Ti Zn Zn Ti Ti Zn Ti, Imm2, ×4, 18.94, +8.8
Ti Ti Ti Ti Ti Ti Ti Zn Ti Ti Ti Zn Zn Ti Ti Ti Ti Ti Ti Ti Ti Zn Ti Zn Ti Zn Ti Zn Ti Ti Zn Ti, I4mm, ×2, 19.00, +3.6
Ti Zn Ti Ti Ti Ti Ti Zn Ti Ti Ti Zn Ti Ti Ti Ti Ti Ti Ti Ti Ti Zn Ti Zn Ti Ti Zn Zn Ti Ti Zn Ti, I-4m2, ×2, 18.96, +6.9
Ti Ti Ti Ti Zn Ti Ti Zn Ti Ti Zn Ti Ti Ti Ti Ti Ti Ti Ti Ti Ti Zn Ti Zn Ti Zn Zn Ti Ti Ti Zn Ti, I4mm, ×2, 19.02, +4.4
Ti Zn Ti Ti Ti Ti Ti Zn Zn Ti Ti Ti Zn Ti Ti Ti Ti Ti Ti Ti Ti Zn Ti Ti Ti Ti Ti Zn Zn Ti Zn Ti, Imm2, ×4, 18.92, +8.1
Ti Ti Ti Ti Ti Ti Ti Ti Ti Zn Ti Ti Zn Ti Ti Ti Ti Ti Ti Ti Ti Zn Ti Zn Ti Zn Ti Zn Zn Ti Zn Ti, Immm, ×2, 19.02, +4.7
Ti Ti Ti Ti Ti Ti Ti Zn Ti Ti Ti Zn Zn Ti Ti Ti Ti Zn Ti Ti Ti Zn Ti Zn Ti Ti Ti Zn Ti Ti Zn Ti, I4mm, ×2, 18.99, +7.4
Ti Ti Ti Ti Ti Ti Ti Zn Ti Ti Ti Zn Zn Ti Ti Ti Ti Ti Ti Ti Ti Zn Ti Zn Ti Ti Ti Zn Zn Ti Zn Ti, I4mm, ×2, 19.09, 0.0
Ti Ti Zn Ti Zn Ti Ti Ti Zn Ti Ti Ti Ti Ti Ti Ti Ti Zn Ti Zn Ti Zn Ti Zn Ti Ti Ti Ti Ti Ti Zn Ti, Imm2, ×4, 18.99, +7.9
Ti Ti Ti Ti Ti Ti Ti Ti Ti Ti Ti Zn Zn Ti Ti Ti Zn Ti Ti Ti Ti Zn Ti Zn Ti Ti Ti Zn Zn Ti Zn Ti, Imm2, ×4, 18.96, +4.8
Ti Zn Ti Ti Ti Ti Ti Ti Ti Ti Ti Ti Zn Ti Ti Zn Zn Ti Ti Ti Ti Zn Ti Ti Ti Ti Ti Zn Zn Ti Zn Ti, Imm2, ×4, 19.03, +4.9
Ti Zn Ti Ti Ti Ti Ti Zn Ti Ti Ti Zn Ti Ti Ti Ti Zn Ti Ti Ti Ti Zn Ti Zn Ti Ti Ti Zn Ti Ti Zn Ti, I4mm, ×2, 19.04, +0.5
Ti Ti Zn Ti Ti Ti Ti Zn Ti Ti Ti Zn Ti Ti Ti Ti Ti Ti Zn Ti Ti Zn Ti Zn Ti Ti Ti Zn Ti Ti Zn Ti, Imm2, ×4, 18.99, +8.6
Zn Ti Ti Ti Ti Ti Ti Ti Ti Ti Ti Zn Ti Ti Ti Zn Zn Ti Ti Ti Ti Zn Ti Ti Ti Ti Zn Zn Ti Ti Zn Ti, Imm2, ×4, 18.98, +5.1
Zn Zn Ti Ti Ti Ti Ti Ti Ti Ti Ti Ti Ti Ti Ti Zn Zn Ti Ti Zn Ti Zn Ti Ti Ti Ti Ti Ti Zn Ti Zn Ti, I4mm, ×2, 19.01, +5.7
Zn Zn Ti Ti Zn Ti Ti Ti Ti Ti Zn Ti Ti Ti Ti Zn Ti Ti Ti Zn Ti Zn Ti Ti Ti Ti Ti Ti Ti Ti Zn Ti, Immm, ×2, 19.01, +5.6
Zn Ti Zn Zn Ti Ti Ti Ti Ti Ti Ti Zn Ti Ti Ti Ti Ti Zn Ti Ti Ti Zn Ti Ti Ti Ti Ti Zn Ti Ti Zn Ti, Imm2, ×4, 18.99, +8.6
Ti Ti Zn Ti Ti Ti Ti Ti Zn Ti Ti Zn Zn Ti Ti Ti Ti Ti Ti Ti Ti Zn Ti Ti Zn Ti Ti Zn Ti Ti Zn Ti, I4mm, ×2, 19.01, +5.2
Ti Ti Zn Ti Ti Ti Ti Zn Ti Zn Ti Zn Ti Ti Ti Ti Ti Ti Ti Ti Ti Zn Ti Zn Ti Ti Ti Zn Ti Ti Zn Ti, I4mm, ×2, 18.97, +4.7
Ti Zn Ti Ti Zn Ti Ti Zn Ti Ti Ti Ti Ti Ti Ti Ti Ti Ti Ti Zn Ti Zn Ti Zn Ti Ti Zn Ti Ti Ti Zn Ti, Imm2, ×4, 18.94, +7.6
Ti Ti Zn Ti Zn Zn Ti Ti Ti Ti Ti Ti Ti Ti Ti Ti Ti Zn Ti Zn Zn Zn Ti Ti Ti Ti Ti Ti Ti Ti Zn Ti, I4mm, ×2, 19.09, +9.0
Ti Ti Zn Zn Ti Ti Ti Ti Ti Ti Ti Zn Ti Ti Ti Ti Ti Zn Ti Ti Ti Zn Ti Zn Zn Ti Ti Ti Ti Ti Zn Ti, I-4m2, ×2, 18.92, +7.4
Ti Ti Ti Ti Ti Ti Ti Zn Ti Zn Zn Ti Ti Ti Ti Ti Ti Ti Ti Ti Ti Zn Ti Zn Ti Zn Ti Zn Ti Ti Zn Ti, Imm2, ×4, 18.98, +4.2
Ti Ti Ti Ti Ti Zn Ti Zn Ti Ti Ti Ti Zn Ti Ti Ti Ti Ti Ti Ti Zn Zn Ti Zn Ti Ti Ti Ti Zn Ti Zn Ti, I4mm, ×2, 19.12, +8.3
Zn Ti Ti Ti Ti Ti Ti Ti Ti Ti Ti Zn Zn Ti Ti Zn Zn Ti Ti Ti Ti Zn Ti Ti Ti Ti Ti Ti Zn Ti Zn Ti, Imm2, ×4, 19.02, +5.0
Ti Ti Ti Ti Ti Ti Ti Zn Ti Zn Zn Zn Ti Ti Ti Ti Ti Ti Ti Ti Ti Zn Ti Zn Ti Ti Ti Zn Ti Ti Zn Ti, Imm2, ×4, 18.99, +3.8
Ti Ti Zn Ti Ti Ti Ti Zn Ti Ti Ti Zn Ti Ti Ti Ti Ti Ti Ti Ti Ti Zn Ti Zn Ti Ti Ti Zn Zn Ti Zn Ti, I4mm, ×2, 18.98, +7.4
Ti Ti Zn Ti Ti Ti Ti Zn Ti Ti Ti Zn Ti Ti Ti Ti Ti Zn Ti Ti Ti Zn Ti Zn Ti Ti Ti Zn Ti Ti Zn Ti, I4/mmm, ×1, 19.06, +0.8
Ti Ti Zn Ti Ti Ti Ti Zn Ti Ti Ti Ti Ti Ti Ti Ti Ti Zn Zn Ti Ti Zn Ti Zn Ti Ti Ti Zn Ti Ti Zn Ti, Imm2, ×4, 19.00, +5.1
Ti Zn Ti Ti Ti Zn Ti Ti Ti Ti Ti Ti Zn Ti Ti Ti Zn Ti Ti Ti Zn Zn Ti Ti Ti Ti Ti Ti Zn Ti Zn Ti, I4mm, ×2, 19.05, +8.7
Ti Ti Ti Ti Ti Ti Ti Zn Ti Ti Ti Zn Ti Ti Ti Ti Ti Zn Ti Ti Ti Zn Ti Zn Ti Zn Ti Ti Zn Ti Zn Ti, Imm2, ×4, 18.87, +7.8
Ti Ti Ti Ti Zn Ti Ti Ti Ti Zn Zn Ti Ti Ti Ti Ti Ti Ti Ti Zn Ti Zn Ti Zn Ti Ti Zn Ti Ti Ti Zn Ti, Imm2, ×4, 19.03, +5.1
Ti Zn Ti Ti Ti Ti Ti Zn Ti Ti Ti Zn Ti Ti Ti Ti Ti Ti Zn Ti Ti Zn Ti Zn Ti Ti Ti Zn Ti Ti Zn Ti, Imm2, ×4, 18.97, +8.1

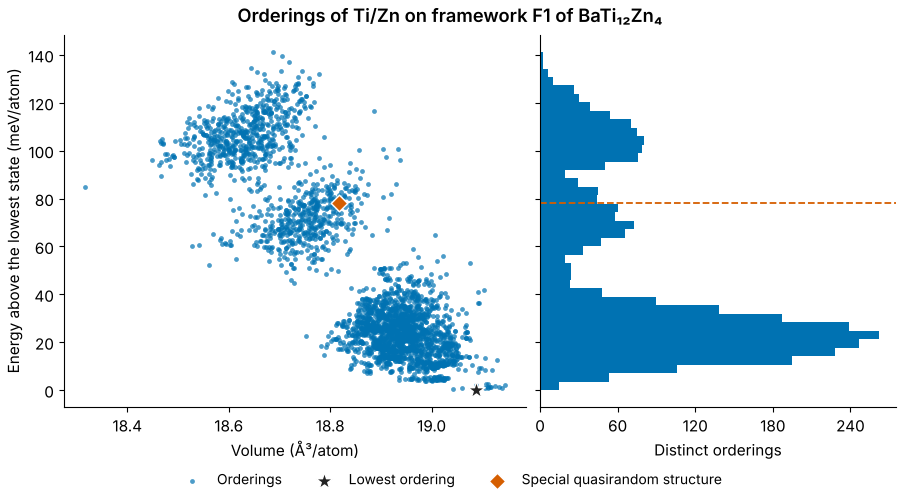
A sample of 2,971 orderings of Ti/Zn in the 34-atom cell of framework F1, weighted towards low energies, lies from 0.0 to +141.4 meV/atom once relaxed. The special quasirandom structure lies at +78.3.
